# Inelastic neutron scattering: Ti2Sn3S7O28, polymorph F1

The nominal charges in Ti2Sn3S7O28 are Ti +4, Sn +2, S +6 and O -2.

The phonons here are calculated in the learned interatomic potential that was used for the structure search.

A neutron that creates a phonon loses that phonon's energy, so the scattering at each momentum transfer Q maps the spectrum. For one mode of angular frequency ω and eigenvector e, the strength is |Σ b·exp(−Q·U·Q/2)·(Q·e)/√m|²·(n + 1)·ħ/(2ω). Σ runs over the primitive cell's N atoms, b is the natural element's coherent scattering length in pymatgen's table, U the atom's mean square displacement, m its mass and n the mode's occupation. The dynamical matrix is taken at Q with the atoms' positions in its phases, so e already holds the phase factor through which the atoms interfere. S(Q, E) is the sum of the strengths in an energy bin, averaged over the directions of Q, and divided by N and by the bin's width. Modes under 0.1 THz are left out.

Polymorph F1 is an ensemble of orderings. This covers ordering F1-1 (P1, 40 atoms) and ordering F1-2 (P1, 40 atoms), which stand for 59% and 41% of its weight at 300 K, each for itself and for any uncalculated orderings that are assigned to it.

## Ordering F1-1

The phonons are the learned potential's, from a supercell of 2920 atoms. In each of 40 shells of Q, 0.25 1/Å thick, 100 vectors were drawn at random. The table gives S(Q, E) in thousandths of fm² per meV and atom, averaged over ranges of Q in 1/Å. Empty rows are skipped. Below the optical modes the scattering comes from few of the vectors, and is the least sure. Warming fills the low modes, but its thermal factor also weakens every one-phonon line, so the warm spectrum can lie under the cold one at high energies.

| Energy (meV) | 20 K, Q 0 to 2 | 20 K, Q 2 to 4 | 20 K, Q 4 to 6 | 20 K, Q 6 to 8 | 20 K, Q 8 to 10 | 300 K, Q 2 to 10 |
| --- | --- | --- | --- | --- | --- | --- |
| 0.0 to 2.6 | 0.6 | 4.7 | 26.8 | 36.5 | 54.2 | 184.4 |
| 2.6 to 5.2 | 3.8 | 34.5 | 108.9 | 140.9 | 212.4 | 307.2 |
| 5.2 to 7.8 | 5.5 | 49.3 | 132.2 | 194.5 | 281.6 | 275.5 |
| 7.8 to 10.4 | 4.9 | 39.3 | 98.0 | 156.6 | 227.5 | 183.8 |
| 10.4 to 13.0 | 3.2 | 32.5 | 82.0 | 127.9 | 195.6 | 128.9 |
| 13.0 to 15.6 | 1.9 | 17.2 | 44.9 | 70.3 | 105.3 | 70.5 |
| 15.6 to 18.3 | 2.3 | 25.5 | 62.7 | 103.3 | 152.3 | 91.5 |
| 18.3 to 20.9 | 2.7 | 28.7 | 70.4 | 113.8 | 173.5 | 91.5 |
| 20.9 to 23.5 | 2.0 | 19.2 | 48.1 | 78.2 | 119.5 | 62.0 |
| 23.5 to 26.1 | 2.0 | 18.2 | 42.4 | 70.4 | 109.8 | 54.5 |
| 26.1 to 28.7 | 1.2 | 9.9 | 24.9 | 43.0 | 65.0 | 29.9 |
| 28.7 to 31.3 | 1.6 | 13.4 | 33.2 | 54.5 | 83.4 | 37.8 |
| 31.3 to 33.9 | 1.0 | 8.5 | 21.8 | 36.3 | 54.4 | 23.1 |
| 33.9 to 36.5 | 0.9 | 7.9 | 19.3 | 32.1 | 48.8 | 20.3 |
| 36.5 to 39.1 | 0.9 | 6.4 | 16.5 | 27.7 | 43.0 | 17.4 |
| 39.1 to 41.7 | 0.6 | 4.6 | 11.9 | 19.2 | 29.0 | 11.8 |
| 41.7 to 44.3 | 0.5 | 3.4 | 9.2 | 15.1 | 22.5 | 8.7 |
| 44.3 to 46.9 | 0.3 | 1.8 | 4.4 | 7.5 | 11.5 | 4.4 |
| 46.9 to 49.5 | 0.3 | 1.5 | 3.8 | 6.7 | 9.2 | 3.7 |
| 49.5 to 52.2 | 0.2 | 1.0 | 2.5 | 4.1 | 5.6 | 2.1 |
| 52.2 to 54.8 | 1.0 | 5.7 | 16.7 | 28.3 | 39.8 | 14.0 |
| 54.8 to 57.4 | 0.6 | 4.2 | 10.7 | 19.1 | 27.1 | 9.0 |
| 57.4 to 60.0 | 0.8 | 4.8 | 13.0 | 23.0 | 32.9 | 10.9 |
| 60.0 to 62.6 | 1.7 | 7.7 | 21.4 | 37.7 | 53.9 | 19.0 |
| 62.6 to 65.2 | 0.4 | 1.6 | 4.1 | 7.5 | 11.4 | 4.0 |
| 65.2 to 67.8 | 0.3 | 1.4 | 3.9 | 5.8 | 7.1 | 1.2 |
| 70.4 to 73.0 | 0.2 | 0.8 | 2.8 | 5.0 | 7.3 | 2.4 |
| 73.0 to 75.6 | 1.2 | 4.6 | 17.0 | 27.4 | 40.7 | 13.1 |
| 75.6 to 78.2 | 0.8 | 3.4 | 11.7 | 19.9 | 30.2 | 9.4 |
| 78.2 to 80.8 | 0.4 | 1.9 | 6.8 | 11.0 | 16.0 | 5.2 |
| 80.8 to 83.5 | 0.6 | 3.0 | 10.1 | 16.6 | 25.0 | 8.3 |
| 83.5 to 86.1 | 0.7 | 3.4 | 11.7 | 19.3 | 29.2 | 9.4 |
| 99.1 to 101.7 | 0.1 | 0.7 | 1.9 | 3.6 | 5.1 | 1.9 |
| 101.7 to 104.3 | 0.0 | 0.3 | 0.8 | 1.5 | 2.4 | 0.9 |
| 106.9 to 109.5 | 0.0 | 0.2 | 0.3 | 0.7 | 0.9 | 0.3 |
| 109.5 to 112.1 | 0.1 | 0.7 | 2.0 | 3.5 | 5.5 | 1.9 |
| 117.4 to 120.0 | 0.0 | 0.0 | 0.1 | 0.1 | 0.3 | 0.1 |
| 120.0 to 122.6 | 0.1 | 1.2 | 2.3 | 5.5 | 6.6 | 2.6 |
| 122.6 to 125.2 | 0.2 | 1.0 | 2.3 | 5.2 | 6.6 | 2.5 |
| 125.2 to 127.8 | 0.4 | 2.1 | 4.7 | 9.9 | 12.6 | 4.6 |
| 127.8 to 130.4 | 0.5 | 2.0 | 5.2 | 10.4 | 13.4 | 4.7 |
| 130.4 to 133.0 | 0.5 | 1.8 | 4.7 | 10.2 | 13.4 | 4.6 |
| 133.0 to 135.6 | 0.3 | 1.4 | 3.3 | 6.6 | 9.0 | 3.1 |
| 135.6 to 138.2 | 0.1 | 0.9 | 1.8 | 4.0 | 5.2 | 1.8 |
| 138.2 to 140.8 | 0.1 | 0.9 | 1.7 | 3.9 | 4.8 | 1.7 |
| 140.8 to 143.4 | 0.1 | 0.7 | 1.3 | 3.2 | 4.0 | 1.4 |
| 143.4 to 146.0 | 0.3 | 1.9 | 3.3 | 7.0 | 8.4 | 2.3 |
| 146.0 to 148.6 | 0.1 | 0.8 | 1.2 | 2.6 | 3.6 | 1.2 |
| 148.6 to 151.3 | 0.1 | 0.9 | 1.4 | 3.1 | 4.1 | 1.4 |
| 151.3 to 153.9 | 0.1 | 0.4 | 0.7 | 1.7 | 2.0 | 0.7 |
| 153.9 to 156.5 | 0.1 | 0.8 | 1.1 | 2.6 | 3.3 | 1.1 |
| 156.5 to 159.1 | 0.0 | 0.3 | 0.4 | 1.0 | 1.4 | 0.4 |
| 159.1 to 161.7 | 0.0 | 0.4 | 0.6 | 1.3 | 1.6 | 0.5 |
| 161.7 to 164.3 | 0.0 | 0.5 | 0.7 | 1.6 | 2.2 | 0.6 |
| 164.3 to 166.9 | 0.1 | 0.9 | 1.4 | 3.1 | 3.5 | 0.9 |
| 166.9 to 169.5 | 0.0 | 0.6 | 0.8 | 1.7 | 2.2 | 0.5 |
| 169.5 to 172.1 | 0.0 | 0.1 | 0.1 | 0.2 | 0.4 | 0.1 |

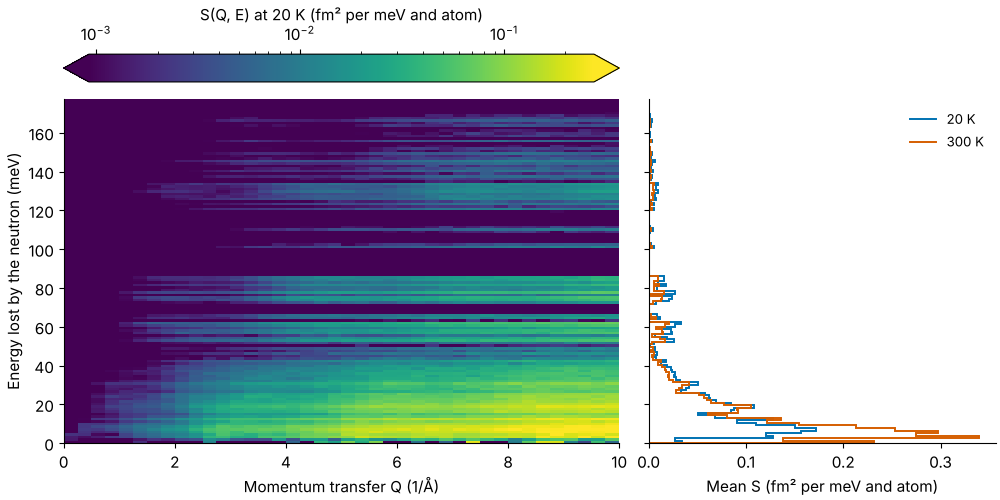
The coherent one-phonon scattering by a powder of ordering F1-1 at 20 K (left, on a logarithmic scale), and its mean over Q from 2 to 10 1/Å at two temperatures (right). The speckle comes from sampling 100 vectors in each shell of Q.

These are the peaks of the mean spectrum at 20 K. A peak is a bin, 1.30 meV wide, that stands over three combined standard errors above the dip between it and any higher one. The search starts after the first bin that lies wholly above 0.1 THz, and at most the ten highest are listed.

| Energy (meV) | THz | S (fm² per meV and atom) | Standard error of S over ten batches of directions |
| --- | --- | --- | --- |
| 7.2 | 1.73 | 0.1719 | ±0.0026 |
| 12.4 | 3.00 | 0.1283 | ±0.0022 |
| 18.9 | 4.57 | 0.1084 | ±0.0014 |
| 30.6 | 7.41 | 0.0512 | ±0.0007 |
| 42.4 | 10.25 | 0.0180 | ±0.0004 |
| 52.8 | 12.77 | 0.0264 | ±0.0006 |
| 56.7 | 13.71 | 0.0243 | ±0.0005 |
| 61.9 | 14.98 | 0.0335 | ±0.0003 |
| 75.0 | 18.13 | 0.0236 | ±0.0002 |
| 77.6 | 18.76 | 0.0276 | ±0.0003 |

## Ordering F1-2

The phonons are the learned potential's, from a supercell of 2920 atoms. In each of 40 shells of Q, 0.25 1/Å thick, 100 vectors were drawn at random. The table gives S(Q, E) in thousandths of fm² per meV and atom, averaged over ranges of Q in 1/Å. Empty rows are skipped. Below the optical modes the scattering comes from few of the vectors, and is the least sure. Warming fills the low modes, but its thermal factor also weakens every one-phonon line, so the warm spectrum can lie under the cold one at high energies.

| Energy (meV) | 20 K, Q 0 to 2 | 20 K, Q 2 to 4 | 20 K, Q 4 to 6 | 20 K, Q 6 to 8 | 20 K, Q 8 to 10 | 300 K, Q 2 to 10 |
| --- | --- | --- | --- | --- | --- | --- |
| 0.0 to 2.6 | 0.8 | 7.6 | 21.2 | 36.0 | 47.2 | 138.4 |
| 2.6 to 5.2 | 3.6 | 35.7 | 96.4 | 147.7 | 228.7 | 334.3 |
| 5.2 to 7.8 | 4.9 | 48.1 | 128.4 | 192.8 | 277.4 | 252.7 |
| 7.8 to 10.5 | 4.5 | 38.3 | 95.6 | 153.2 | 229.5 | 178.5 |
| 10.5 to 13.1 | 2.7 | 26.3 | 67.3 | 110.1 | 168.4 | 115.4 |
| 13.1 to 15.7 | 3.0 | 28.5 | 70.8 | 112.2 | 169.3 | 97.4 |
| 15.7 to 18.3 | 2.0 | 21.9 | 55.6 | 87.9 | 131.5 | 74.6 |
| 18.3 to 20.9 | 2.5 | 25.3 | 62.6 | 103.8 | 156.6 | 81.8 |
| 20.9 to 23.5 | 2.0 | 17.6 | 43.0 | 69.9 | 103.9 | 50.1 |
| 23.5 to 26.1 | 1.8 | 15.5 | 38.1 | 61.2 | 94.4 | 43.9 |
| 26.1 to 28.8 | 1.5 | 12.9 | 32.6 | 52.4 | 81.1 | 36.2 |
| 28.8 to 31.4 | 1.3 | 12.3 | 29.9 | 51.0 | 74.3 | 33.4 |
| 31.4 to 34.0 | 1.4 | 12.1 | 30.3 | 50.7 | 78.4 | 32.3 |
| 34.0 to 36.6 | 0.8 | 6.6 | 16.6 | 26.9 | 39.6 | 16.5 |
| 36.6 to 39.2 | 1.1 | 8.1 | 20.7 | 34.3 | 53.0 | 20.7 |
| 39.2 to 41.8 | 0.5 | 3.6 | 8.9 | 14.6 | 23.0 | 8.8 |
| 41.8 to 44.4 | 0.3 | 2.4 | 5.7 | 9.5 | 15.1 | 5.6 |
| 44.4 to 47.1 | 0.4 | 2.4 | 6.5 | 9.9 | 15.6 | 5.8 |
| 47.1 to 49.7 | 0.3 | 1.8 | 4.6 | 8.0 | 11.3 | 4.2 |
| 49.7 to 52.3 | 0.4 | 2.2 | 5.9 | 9.5 | 13.4 | 4.6 |
| 52.3 to 54.9 | 0.7 | 4.3 | 12.3 | 21.8 | 30.5 | 9.7 |
| 54.9 to 57.5 | 0.6 | 3.9 | 10.6 | 18.7 | 25.1 | 9.0 |
| 57.5 to 60.1 | 1.2 | 6.5 | 18.4 | 32.1 | 44.0 | 14.3 |
| 60.1 to 62.7 | 1.3 | 6.0 | 16.4 | 30.0 | 42.7 | 14.5 |
| 62.7 to 65.4 | 0.4 | 1.7 | 4.7 | 8.1 | 12.2 | 3.9 |
| 65.4 to 68.0 | 0.2 | 1.2 | 3.2 | 4.5 | 5.7 | 0.6 |
| 70.6 to 73.2 | 0.3 | 1.1 | 3.9 | 6.4 | 8.6 | 2.9 |
| 73.2 to 75.8 | 0.8 | 3.4 | 12.4 | 19.9 | 29.6 | 9.1 |
| 75.8 to 78.4 | 0.8 | 3.4 | 12.1 | 19.7 | 30.3 | 9.2 |
| 78.4 to 81.0 | 0.6 | 2.8 | 9.4 | 15.7 | 23.2 | 7.3 |
| 81.0 to 83.7 | 1.0 | 4.7 | 15.7 | 26.7 | 40.6 | 12.4 |
| 83.7 to 86.3 | 0.4 | 1.7 | 6.0 | 9.4 | 14.4 | 4.5 |
| 99.3 to 101.9 | 0.1 | 0.5 | 1.2 | 2.3 | 3.3 | 1.3 |
| 101.9 to 104.6 | 0.0 | 0.3 | 0.8 | 1.4 | 2.1 | 0.8 |
| 104.6 to 107.2 | 0.0 | 0.2 | 0.6 | 1.1 | 1.5 | 0.6 |
| 107.2 to 109.8 | 0.1 | 0.8 | 2.3 | 4.2 | 6.3 | 2.2 |
| 109.8 to 112.4 | 0.0 | 0.0 | 0.1 | 0.1 | 0.3 | 0.1 |
| 115.0 to 117.6 | 0.0 | 0.3 | 0.6 | 1.3 | 1.4 | 0.6 |
| 117.6 to 120.2 | 0.1 | 0.5 | 1.0 | 2.0 | 3.0 | 1.0 |
| 120.2 to 122.9 | 0.1 | 1.0 | 1.8 | 4.3 | 5.2 | 1.9 |
| 122.9 to 125.5 | 0.1 | 0.7 | 1.2 | 2.7 | 3.4 | 1.2 |
| 125.5 to 128.1 | 0.5 | 2.1 | 5.6 | 11.4 | 14.8 | 5.1 |
| 128.1 to 130.7 | 0.6 | 1.9 | 5.3 | 11.0 | 14.2 | 4.7 |
| 130.7 to 133.3 | 0.4 | 1.6 | 3.8 | 7.9 | 10.2 | 3.3 |
| 133.3 to 135.9 | 0.3 | 1.3 | 3.1 | 6.2 | 8.4 | 2.8 |
| 135.9 to 138.5 | 0.2 | 1.3 | 2.7 | 6.0 | 7.3 | 2.5 |
| 138.5 to 141.2 | 0.1 | 1.4 | 2.3 | 5.4 | 6.8 | 2.3 |
| 141.2 to 143.8 | 0.1 | 0.8 | 1.3 | 3.1 | 4.2 | 1.3 |
| 143.8 to 146.4 | 0.2 | 1.5 | 2.7 | 5.5 | 6.6 | 1.6 |
| 146.4 to 149.0 | 0.1 | 0.8 | 1.2 | 2.7 | 3.3 | 1.2 |
| 149.0 to 151.6 | 0.1 | 0.8 | 1.2 | 2.9 | 3.7 | 1.3 |
| 151.6 to 154.2 | 0.0 | 0.3 | 0.4 | 1.1 | 1.4 | 0.5 |
| 154.2 to 156.8 | 0.0 | 0.1 | 0.1 | 0.2 | 0.3 | 0.1 |
| 156.8 to 159.5 | 0.0 | 0.6 | 0.9 | 2.1 | 2.6 | 0.8 |
| 159.5 to 162.1 | 0.1 | 1.0 | 1.4 | 3.4 | 4.5 | 1.4 |
| 162.1 to 164.7 | 0.0 | 0.4 | 0.7 | 1.5 | 2.0 | 0.6 |
| 164.7 to 167.3 | 0.1 | 0.7 | 0.9 | 2.1 | 2.3 | 0.5 |
| 167.3 to 169.9 | 0.0 | 0.6 | 0.8 | 1.9 | 2.4 | 0.6 |
| 169.9 to 172.5 | 0.0 | 0.0 | 0.1 | 0.2 | 0.2 | 0.1 |

These are the peaks of the mean spectrum at 20 K. A peak is a bin, 1.31 meV wide, that stands over three combined standard errors above the dip between it and any higher one. The search starts after the first bin that lies wholly above 0.1 THz, and at most the ten highest are listed.

| Energy (meV) | THz | S (fm² per meV and atom) | Standard error of S over ten batches of directions |
| --- | --- | --- | --- |
| 5.9 | 1.42 | 0.1637 | ±0.0020 |
| 12.4 | 3.00 | 0.1054 | ±0.0020 |
| 15.0 | 3.63 | 0.1042 | ±0.0014 |
| 19.0 | 4.58 | 0.0986 | ±0.0017 |
| 22.9 | 5.53 | 0.0644 | ±0.0009 |
| 26.8 | 6.48 | 0.0536 | ±0.0008 |
| 32.0 | 7.74 | 0.0499 | ±0.0004 |
| 38.6 | 9.32 | 0.0303 | ±0.0007 |
| 58.2 | 14.06 | 0.0288 | ±0.0004 |
| 62.1 | 15.01 | 0.0374 | ±0.0004 |

## Limits

As a test, six supercells were drawn from the harmonic phonons' own distribution of displacements, with zero-point motion. This is the rms force that the harmonic constants miss in them, as a share of the whole, at the first of 100, 300 and 600 K where it passes 40%. The test's supercell is smaller than the phonons', and has harmonic constants of its own. A large share need not shift an element's mean frequency much.

| T (K) | All atoms of ordering F1-1 | O | S | Ti | Sn |
| --- | --- | --- | --- | --- | --- |
| 300 | 42% | 46% | 38% | 22% | 28% |

| T (K) | All atoms of ordering F1-2 | O | S | Ti | Sn |
| --- | --- | --- | --- | --- | --- |
| 300 | 40% | 44% | 36% | 24% | 25% |
| 600 | 54% | 60% | 47% | 29% | 50% |

The bars cover the sampling alone. Incoherent scattering, absorption, scattering by several phonons and the modes' widths are left out, as is which Q and E an instrument can reach. With the force constants interpolated between the supercell's own wave vectors, ordering F1-1 has imaginary modes down to 0.23i THz, which are left out of any sum that meets them. At q = (−1/30, 1/10, −1/15) in the conventional cell's reciprocal axes, interpolation gives 0.23i THz, and a supercell that holds that wave vector gives 0.26 THz. So that mode is an artefact of the interpolation. With the force constants interpolated between the supercell's own wave vectors, ordering F1-2 has imaginary modes down to 0.30i THz, which are left out of any sum that meets them. At q = (−1/19, 2/19, −2/19) in the conventional cell's reciprocal axes, interpolation gives 0.30i THz, and a supercell that holds that wave vector gives 0.30 THz. So that mode is an artefact of the interpolation. False softness tends to overstate the atoms' thermal motion, and makes other values that hang on the lowest modes less sure. In ordering F1-1 42% of the rms force at 300 K isn't harmonic, so its values at that temperature and above are rough. In ordering F1-2 54% of the rms force at 600 K isn't harmonic, so its values at that temperature and above are rough. For O in ordering F1-2 44% of the rms force isn't harmonic at 300 K, so that element's motion is rough from there. No separate long-range electric term is added to the phonons, so the splitting of longitudinal from transverse optical modes is missing at Γ and rough near it.

Further known sources of error: the cell's limited size.
